# Polymorphs under pressure: TaVAu2O6, polymorph F2

DFT here is VASP in r²SCAN+rVV10.

The nominal charges in TaVAu2O6 are Ta +5, V +5, Au +1 and O -2.

## The polymorphs of TaVAu2O6 under pressure

Pressure favours the denser polymorph, since its free energy rises at a rate equal to its volume. All are counted from F2, which has the lowest free energy at 300 K among those calculated in DFT, though it need not have the lowest static energy. To first order, one that lies ΔF above it and differs in volume by ΔV overtakes it at P = −ΔF/ΔV, where one GPa times one Å³ is 6.2415 meV. The static energy ΔE gives a second estimate, without vibrations or the orderings' entropy.

No new runs are needed for this. A static energy is that of the polymorph's lowest state, as it was relaxed for the ranking in r²SCAN+rVV10, with no spin–orbit coupling, and a volume is the mean over its states by their shares at 300 K. The free energies are those of the polymorphs' ranking, which adds the learned potential's harmonic vibrations and the orderings' entropy to DFT's energies. A relaxation settles a volume only roughly, so a ΔV within a chosen 0.5%, here 0.067 Å³/atom, is taken to leave the crossing unresolved.

| polymorph | volume (Å³/atom) | ΔV (Å³/atom) | ΔF at 300 K (meV/atom) | static ΔE (meV/atom) | crossing at 300 K (GPa) | static crossing (GPa) |
| --- | --- | --- | --- | --- | --- | --- |
| F2 | 13.322 | 0.000 | 0.00 | 0.00 | — | — |
| F3 | 13.377 | +0.055 | +1.50 | +1.44 | unresolved | unresolved |
| F1 | 13.313 | -0.009 | +2.20 | +1.82 | unresolved | unresolved |
| S6 | 13.402 | +0.080 | +6.42 | +6.26 | none | none |
| S9 | 13.188 | -0.134 | +8.12 | +8.29 | 9.71 | 9.91 |
| S8 | 13.136 | -0.186 | +9.08 | +8.45 | 7.82 | 7.28 |
| S12 | 13.306 | -0.016 | +10.14 | +9.87 | unresolved | unresolved |
| S11 | 13.304 | -0.018 | +11.15 | +10.68 | unresolved | unresolved |
| S39 | 12.619 | -0.703 | +19.53 | +17.33 | 4.45 | 3.95 |

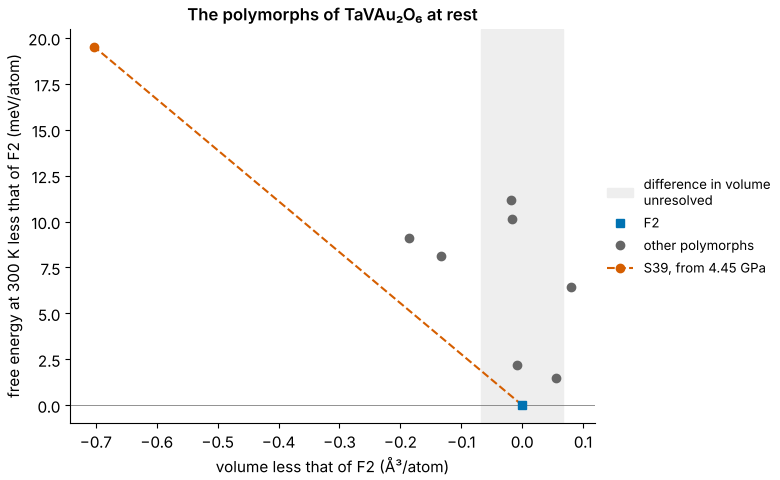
Each polymorph's free energy at 300 K against its static volume, both counted from those of F2. Pressure favours the points to the left. A dashed line leads to each polymorph that takes over, and its steepness is proportional to the pressure at which it does.

First order neglects that two polymorphs may compress differently, so it holds only at a pressure that is small beside the bulk modulus. That of F2 is 79.7 GPa, and the order is followed to a fifth of it, 15.9 GPa. At 300 K, S39 takes over from F2 at 19.53/(0.703 × 6.2415) = 4.45 GPa. Moving their difference in volume by 0.067 either way makes that 4.06 to 4.92 GPa, and each meV per atom of error in their free energies moves it by 0.23 GPa.

### How far to trust it

The thermal terms are the learned potential's and harmonic, which is poor for a polymorph with soft modes, and nothing here measures their error. The volumes are static ones at rest, so thermal expansion is left out. Only polymorphs that were calculated in DFT are compared, so a denser one that is high at rest would be missed, and so would decomposition into other compounds.
